# The vibrations of La2GaCu10Si5Sb6

La2GaCu10Si5Sb6 is treated as an alloy, with no charges. These are the harmonic vibrations of its low states, in a learned interatomic potential.

## S1, at 0.0 meV/atom

Harmonic phonons, in a supercell of 120 atoms: the mean frequency is 4.79 THz and the highest 12.01 THz.
At Γ, in THz: 0.00 0.00 0.00 1.13 1.23 1.26 1.27 1.57 1.76 1.78 1.97 2.04 2.11 2.24 2.26 2.26 2.35 2.43 2.62 2.62 2.83 3.03 3.11 3.25 3.33 3.37 3.50 3.61 3.64 3.68 3.73 3.76 3.76 3.94 4.10 4.20 4.25 4.32 4.44 4.46 4.56 4.69 4.82 4.86 4.87 4.94 4.97 5.15 5.19 5.22 5.42 5.47 5.67 5.77 5.88 6.08 6.16 6.57 6.76 6.88 7.00 7.57 7.63 8.67 8.74 9.29 9.76 9.90 9.94 10.54 11.68 12.00
At the few wave vectors tested for instability, no mode lies below 0.3i THz.
The zero-point energy is 29.7 meV/atom. The vibrational free energy is -29.2 meV/atom at 300 K and -349.6 at 900 K, with entropies of 4.31 and 7.53 k per atom.

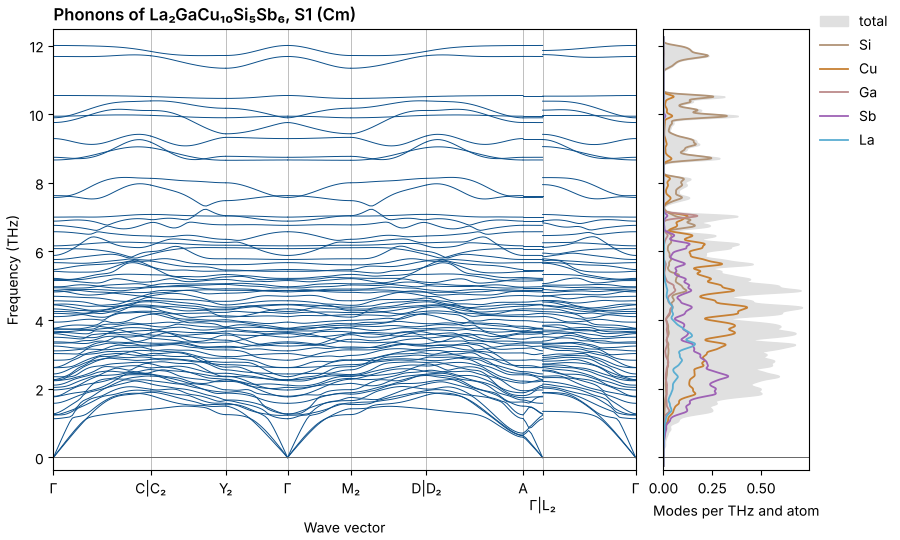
The phonon dispersion of S1, the lowest state, and its density of states by element, from finite displacements in a supercell of 768 atoms in the learned potential, with no splitting of longitudinal and transverse optical modes at Γ. No branch is imaginary. The top tenth of the frequency range, which ends near 12.0 THz, is 99% Si by kinetic energy, and the lowest 15% of the modes are 52% Sb and 29% Cu.

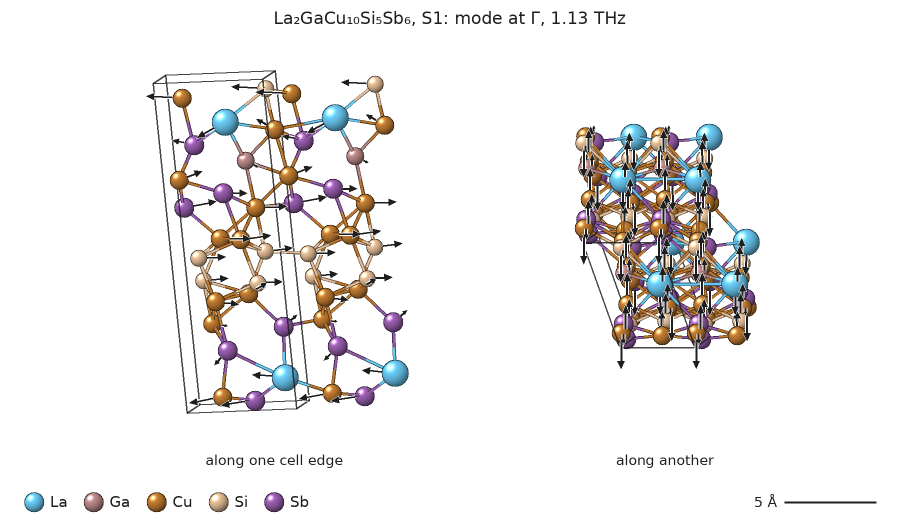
The lowest optical mode at Γ, in S1: 1.13 THz (38 cm⁻¹). By kinetic energy it is 37% Cu, 35% Sb and 18% La. The arrows give the atoms' displacements, much enlarged and seen along two edges of the cell. Those under 15% of the largest are left out.

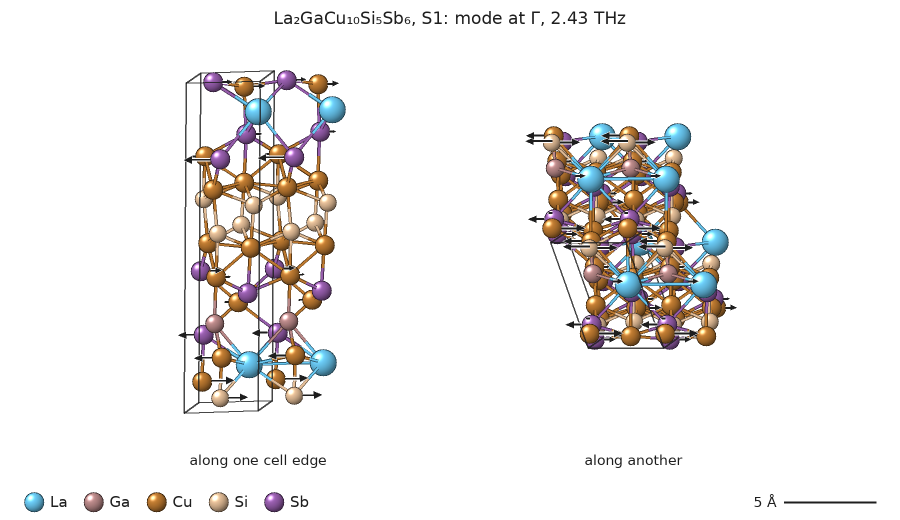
The mode at Γ in which Sb carries most of the motion, in S1: 2.43 THz (81 cm⁻¹). By kinetic energy it is 65% Sb and 30% Cu. The arrows give the atoms' displacements, much enlarged and seen along two edges of the cell. Those under 15% of the largest are left out.

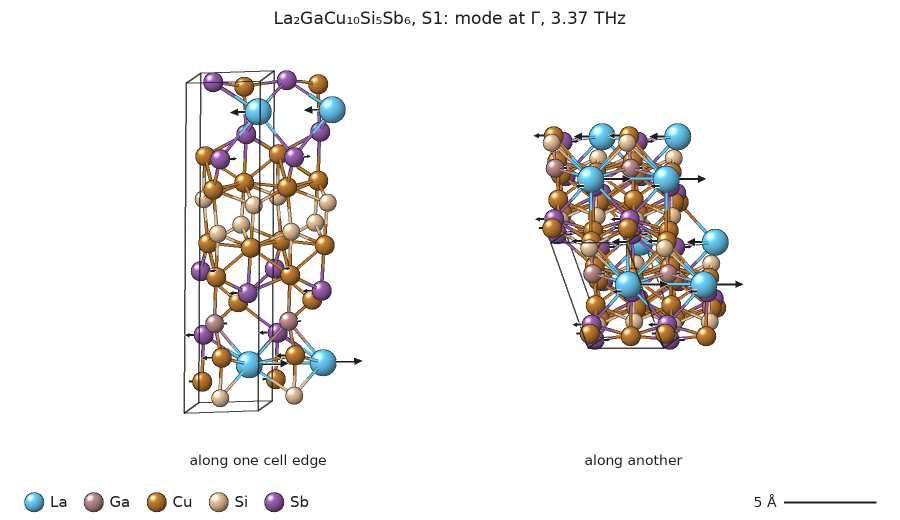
The mode at Γ in which La carries most of the motion, in S1: 3.37 THz (112 cm⁻¹). By kinetic energy it is 73% La and 19% Sb. The arrows give the atoms' displacements, much enlarged and seen along two edges of the cell. Those under 15% of the largest are left out.

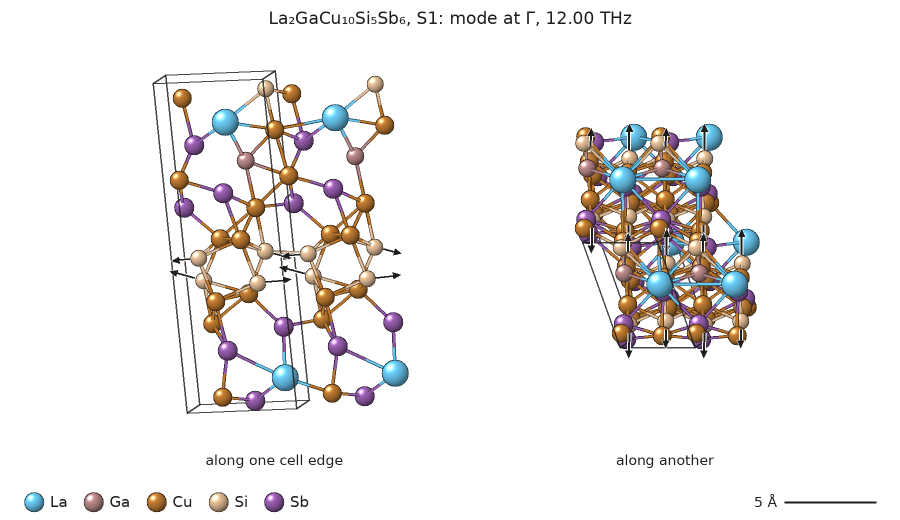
The highest mode at Γ, in S1: 12.00 THz (400 cm⁻¹). By kinetic energy it is 99% Si. The arrows give the atoms' displacements, much enlarged and seen along two edges of the cell. Those under 15% of the largest are left out.

## S19, at +10.8 meV/atom

Harmonic phonons, in a supercell of 120 atoms: the mean frequency is 4.75 THz and the highest 12.22 THz.
At Γ, in THz: 0.00 0.00 0.00 1.22 1.29 1.30 1.42 1.63 1.74 1.99 2.06 2.09 2.12 2.25 2.37 2.44 2.49 2.51 2.68 2.73 2.90 2.96 3.11 3.15 3.39 3.42 3.47 3.55 3.60 3.65 3.66 3.76 3.87 3.93 4.05 4.11 4.19 4.27 4.32 4.59 4.63 4.69 4.77 4.77 4.89 4.96 4.97 5.00 5.13 5.30 5.30 5.43 5.57 5.70 5.85 5.94 6.12 6.20 6.47 6.91 7.01 7.23 8.10 8.20 8.85 9.07 9.60 9.91 10.12 10.31 11.32 12.22
At the few wave vectors tested for instability, no mode lies below 0.3i THz.
The zero-point energy is 29.5 meV/atom. The vibrational free energy is -29.7 meV/atom at 300 K and -351.1 at 900 K, with entropies of 4.33 and 7.55 k per atom.

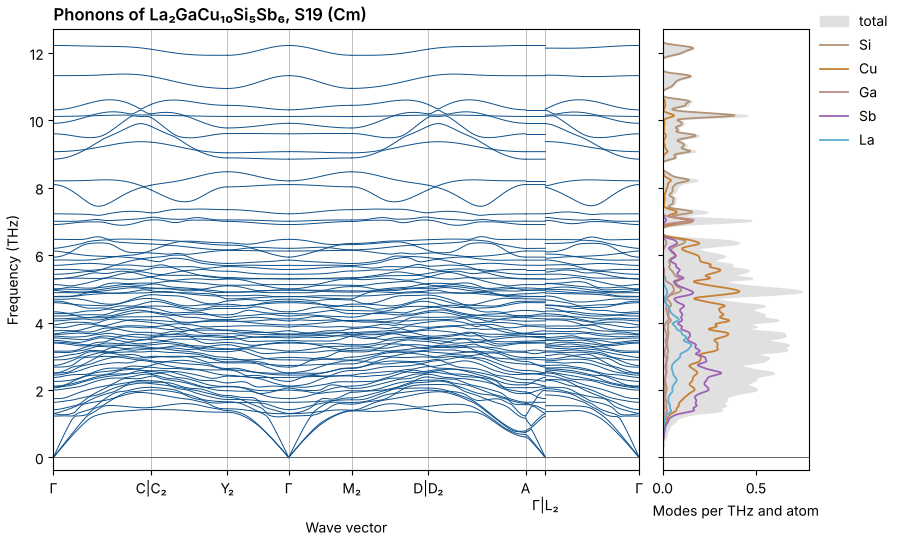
The phonon dispersion of S19, at +10.8 meV/atom, and its density of states by element, from finite displacements in a supercell of 768 atoms in the learned potential, with no splitting of longitudinal and transverse optical modes at Γ. No branch is imaginary. The top tenth of the frequency range, which ends near 12.2 THz, is 98% Si by kinetic energy, and the lowest 15% of the modes are 50% Sb and 31% Cu.

## S29, at +13.3 meV/atom

Harmonic phonons, in a supercell of 144 atoms: the mean frequency is 4.81 THz and the highest 12.16 THz.
At the few wave vectors tested for instability, no mode lies below 0.3i THz.
The zero-point energy is 29.9 meV/atom. The vibrational free energy is -28.1 meV/atom at 300 K and -346.4 at 900 K, with entropies of 4.27 and 7.49 k per atom.

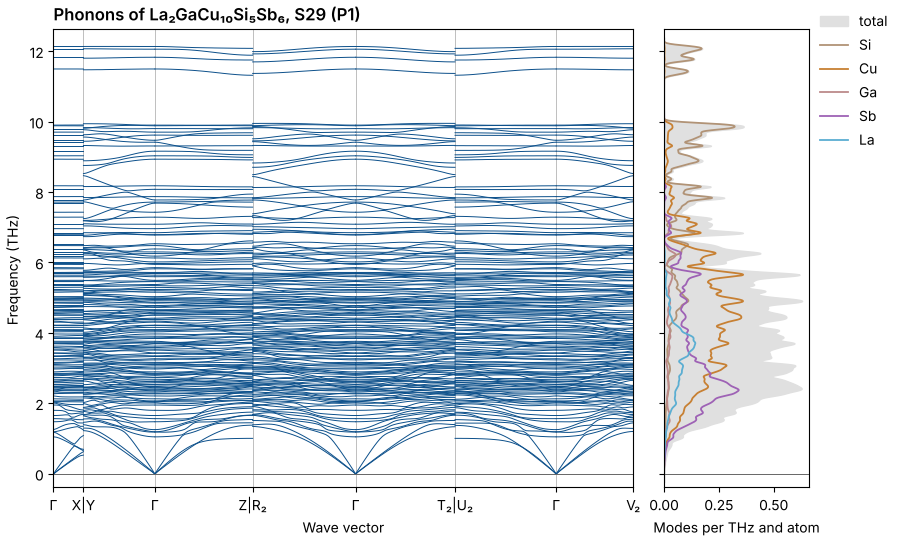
The phonon dispersion of S29, at +13.3 meV/atom, and its density of states by element, from finite displacements in a supercell of 768 atoms in the learned potential, with no splitting of longitudinal and transverse optical modes at Γ. No branch is imaginary. The top tenth of the frequency range, which ends near 12.2 THz, is 98% Si by kinetic energy, and the lowest 15% of the modes are 53% Sb and 28% Cu.
